# Thermal conductivity of the lattice: BaSrMo3PbO9, polymorph S1250

The nominal charges in BaSrMo3PbO9 are Ba +2, Sr +2, Mo +4, Pb +2 and O -2.

The phonons here are calculated in the learned interatomic potential that was used for the structure search.

Phonons carry heat in two ways. Each mode travels as a particle until it is scattered, which gives κ = Σ c·v·v·τ/V from its heat capacity c, group velocity v and lifetime τ. Where branches lie closer together than their widths, heat also passes between them like a wave. That second part, the coherence, comes from the terms of the Green–Kubo formula that join two different branches at one wave vector, each weighted by a Lorentzian of their difference in frequency with the sum of their widths. It is negligible in simple crystals, but its share grows with temperature, and it can dominate in large or soft cells. Both need the modes' widths, and so the cubic part of the energy.

## Polymorph S1250

The structure (15 atoms in the primitive cell) is at rest in the potential, and its harmonic constants come from a supercell of 3255 atoms.

### How anharmonic it is

Six supercells were drawn at each temperature from the harmonic phonons' own distribution of displacements, with zero-point motion and without modes under 0.3 THz. The measure is the rms of the force that the harmonic constants miss, over the rms of the whole force. The test's supercell is smaller than the phonons', and has harmonic constants of its own. Perturbation theory is taken here to be rough where that passes 0.4.

| T (K) | All atoms | O | Sr | Mo | Ba | Pb |
| --- | --- | --- | --- | --- | --- | --- |
| 100 | 0.168 | 0.156 | 0.203 | 0.172 | 0.161 | 0.327 |
| 300 | 0.219 | 0.205 | 0.290 | 0.210 | 0.198 | 0.405 |
| 600 | 0.286 | 0.271 | 0.376 | 0.256 | 0.260 | 0.513 |

### Third-order force constants

Each atom of the primitive cell was moved by ±0.03 Å along each axis, together with each atom within 5.17 Å of it, in a supercell of 150 atoms. That took 27,108 supercells. From the force F on a third atom, Φ = −[F(+,+) − F(+,−) − F(−,+) + F(−,−)]/(4h²), where h is the step. The constants were kept for the 18,663 ordered sets of three atoms, the first in the primitive cell, that all lie within that range of one another. They should not depend on the order of the three, and averaging over the orders changed them by 0.86%. They should also sum to zero over any one atom, since moving the whole crystal costs nothing. The cut-off breaks that rule slightly, and restoring it changed them by 3.96%.

### Widths

A mode decays into two others, or merges with one, at a rate given by the golden rule, and its width is that rate over 2π. The sum runs over a mesh of 480 wave vectors, of which 155 are distinct, with tetrahedra for the conservation of energy. Natural isotopes add a width that doesn't depend on temperature. Widths here are full widths in THz, and a lifetime is τ = 1/(2π × width). These are the optical modes at Γ. The rule fails for a mode that is wider than its frequency, and overstates the isotopes' width in a flat branch. No separate long-range electric term is added to the phonons, so the splitting of longitudinal from transverse optical modes is missing at Γ and rough near it.

| Mode | THz | Width at 100 K | 300 K | 600 K | From isotopes | Lifetime at 300 K (ps) |
| --- | --- | --- | --- | --- | --- | --- |
| 4 | 1.62 | 0.0099 | 0.0386 | 0.0808 | 0.0000 | 4.11 |
| 5 | 1.75 | 0.0100 | 0.0380 | 0.0790 | 0.0000 | 4.19 |
| 6 | 2.66 | 0.0091 | 0.0493 | 0.1070 | 0.0003 | 3.20 |
| 7 | 2.76 | 0.0123 | 0.0547 | 0.1150 | 0.0005 | 2.88 |
| 8 | 2.87 | 0.0077 | 0.0377 | 0.0812 | 0.0003 | 4.19 |
| 9 | 3.61 | 0.0189 | 0.0693 | 0.1424 | 0.0007 | 2.27 |
| 10 | 3.80 | 0.0182 | 0.0679 | 0.1410 | 0.0006 | 2.32 |
| 11 | 3.95 | 0.0079 | 0.0348 | 0.0732 | 0.0008 | 4.47 |
| 12 | 4.55 | 0.0267 | 0.0981 | 0.2035 | 0.0014 | 1.60 |
| 13 | 4.55 | 0.0256 | 0.0930 | 0.1924 | 0.0013 | 1.69 |
| 14 | 4.79 | 0.0186 | 0.0685 | 0.1427 | 0.0016 | 2.27 |
| 15 | 4.94 | 0.0218 | 0.0757 | 0.1565 | 0.0021 | 2.05 |
| 16 | 6.07 | 0.0226 | 0.0915 | 0.1946 | 0.0045 | 1.66 |
| 17 | 6.83 | 0.0270 | 0.0922 | 0.1915 | 0.0044 | 1.65 |
| 18 | 7.46 | 0.0458 | 0.1693 | 0.3594 | 0.0016 | 0.931 |
| 19 | 8.18 | 0.0401 | 0.1319 | 0.2723 | 0.0008 | 1.20 |
| 20 | 8.34 | 0.0394 | 0.1339 | 0.2771 | 0.0221 | 1.02 |
| 21 | 8.38 | 0.0407 | 0.1338 | 0.2787 | 0.0020 | 1.17 |
| 22 | 9.30 | 0.0505 | 0.1616 | 0.3351 | 0.0018 | 0.974 |
| 23 | 9.53 | 0.0637 | 0.1788 | 0.3626 | 0.0002 | 0.889 |
| 24 | 9.59 | 0.0380 | 0.1316 | 0.2803 | 0.0011 | 1.20 |
| 25 | 9.87 | 0.1321 | 0.3665 | 0.7325 | 0.0021 | 0.432 |
| 26 | 10.26 | 0.0968 | 0.2603 | 0.5222 | 0.0028 | 0.605 |
| 27 | 10.65 | 0.0514 | 0.2125 | 0.4669 | 0.0052 | 0.731 |
| 28 | 11.10 | 0.0332 | 0.1180 | 0.2479 | 0.0034 | 1.31 |
| 29 | 11.44 | 0.1001 | 0.2564 | 0.5068 | 0.0007 | 0.619 |
| 30 | 11.68 | 0.0294 | 0.1127 | 0.2403 | 0.0001 | 1.41 |
| 31 | 12.05 | 0.0352 | 0.1062 | 0.2164 | 0.0031 | 1.46 |
| 32 | 12.54 | 0.0669 | 0.1738 | 0.3459 | 0.0019 | 0.906 |
| 33 | 12.67 | 0.1099 | 0.3226 | 0.6526 | 0.0031 | 0.489 |
| 34 | 12.70 | 0.0388 | 0.0929 | 0.1821 | 0.0030 | 1.66 |
| 35 | 13.46 | 0.0529 | 0.1380 | 0.2773 | 0.0021 | 1.14 |
| 36 | 13.89 | 0.0544 | 0.1513 | 0.3065 | 0.0020 | 1.04 |
| 37 | 14.89 | 0.0941 | 0.2200 | 0.4287 | 0.0010 | 0.720 |
| 38 | 15.59 | 0.2047 | 0.4600 | 0.8893 | 0.0000 | 0.346 |
| 39 | 16.62 | 0.1488 | 0.3247 | 0.6237 | 0.0024 | 0.487 |
| 40 | 16.87 | 0.1173 | 0.2471 | 0.4707 | 0.0055 | 0.630 |
| 41 | 17.41 | 0.6049 | 1.3801 | 2.6632 | 0.0018 | 0.115 |
| 42 | 17.49 | 0.1211 | 0.2259 | 0.4189 | 0.0030 | 0.695 |
| 43 | 18.12 | 0.0901 | 0.1602 | 0.2940 | 0.0078 | 0.948 |
| 44 | 20.37 | 0.1208 | 0.1941 | 0.3449 | 0.0746 | 0.592 |
| 45 | 20.41 | 0.1277 | 0.2054 | 0.3651 | 0.0150 | 0.722 |

Over the whole mesh at 300 K, with the branches numbered by frequency and the means weighted by heat capacity:

| Branch | Mean THz | Heat capacity (kJ/(m³ K)) | Mean speed (km/s) | Mean width (THz) | Particle conductivity (mW/(m K)) |
| --- | --- | --- | --- | --- | --- |
| 1 | 1.47 | 71.9 | 0.605 | 0.0310 | 240.5 |
| 2 | 1.79 | 71.7 | 0.820 | 0.0297 | 444.0 |
| 3 | 2.22 | 71.5 | 1.026 | 0.0334 | 292.6 |
| 4 | 2.46 | 71.4 | 0.885 | 0.0415 | 156.0 |
| 5 | 2.82 | 71.1 | 0.748 | 0.0397 | 109.4 |
| 6 | 3.03 | 71.0 | 0.623 | 0.0560 | 53.4 |
| 7 | 3.20 | 70.8 | 0.640 | 0.0607 | 36.6 |
| 8 | 3.39 | 70.6 | 0.734 | 0.0497 | 66.3 |
| 9 | 3.86 | 70.1 | 0.882 | 0.0784 | 62.4 |
| 10 | 4.18 | 69.7 | 1.104 | 0.0654 | 104.2 |
| 11 | 4.44 | 69.4 | 0.915 | 0.0807 | 62.9 |
| 12 | 4.92 | 68.7 | 1.525 | 0.0932 | 130.3 |
| 13 | 5.27 | 68.2 | 1.615 | 0.1143 | 158.3 |
| 14 | 5.58 | 67.7 | 1.538 | 0.1246 | 127.6 |
| 15 | 6.06 | 66.9 | 2.057 | 0.1324 | 188.3 |
| 16 | 6.49 | 66.2 | 1.324 | 0.1416 | 71.6 |
| 17 | 6.81 | 65.6 | 1.365 | 0.1541 | 68.6 |
| 18 | 7.30 | 64.7 | 1.225 | 0.1846 | 38.2 |
| 19 | 7.81 | 63.6 | 1.069 | 0.1558 | 31.4 |
| 20 | 8.07 | 63.1 | 1.110 | 0.1572 | 34.3 |
| 21 | 8.40 | 62.4 | 1.176 | 0.1669 | 33.4 |
| 22 | 8.89 | 61.3 | 0.971 | 0.1649 | 25.2 |
| 23 | 9.31 | 60.4 | 0.657 | 0.1747 | 12.0 |
| 24 | 9.62 | 59.6 | 0.694 | 0.2478 | 9.6 |
| 25 | 9.90 | 59.0 | 0.706 | 0.2078 | 12.0 |
| 26 | 10.18 | 58.3 | 0.664 | 0.1768 | 11.8 |
| 27 | 10.44 | 57.7 | 0.789 | 0.1552 | 17.5 |
| 28 | 10.68 | 57.1 | 0.828 | 0.1825 | 16.4 |
| 29 | 10.94 | 56.4 | 0.777 | 0.2111 | 11.3 |
| 30 | 11.39 | 55.3 | 0.929 | 0.2358 | 13.5 |
| 31 | 11.99 | 53.7 | 0.728 | 0.1439 | 13.2 |
| 32 | 12.22 | 53.1 | 0.700 | 0.1676 | 9.7 |
| 33 | 12.61 | 52.1 | 0.592 | 0.1724 | 7.7 |
| 34 | 12.89 | 51.4 | 0.691 | 0.1550 | 10.3 |
| 35 | 13.30 | 50.3 | 0.831 | 0.1676 | 13.8 |
| 36 | 13.86 | 48.8 | 0.922 | 0.2300 | 13.5 |
| 37 | 14.57 | 46.9 | 0.525 | 0.4803 | 1.6 |
| 38 | 15.26 | 45.1 | 0.543 | 0.3982 | 2.0 |
| 39 | 16.24 | 42.4 | 0.647 | 0.6318 | 1.8 |
| 40 | 16.94 | 40.6 | 0.641 | 0.4302 | 3.4 |
| 41 | 17.65 | 38.7 | 0.696 | 0.3953 | 4.8 |
| 42 | 18.04 | 37.7 | 0.720 | 0.4052 | 3.3 |
| 43 | 19.04 | 35.2 | 1.347 | 0.4836 | 16.1 |
| 44 | 20.09 | 32.6 | 0.549 | 0.2803 | 2.7 |
| 45 | 20.33 | 32.0 | 0.988 | 0.3867 | 5.8 |

The heat capacity comes to 2.62 MJ/(m³ K), and the last column to 2.75 W/(m K). The mean mode moves at 0.94 km/s and has a width of 0.17 THz, against a mean spacing between branches of 20.71/45 = 0.46 THz. Weighted by the particle conductivity, the median speed is 2.20 km/s, the median lifetime 3.4 ps and the median mean free path 7.2 nm.

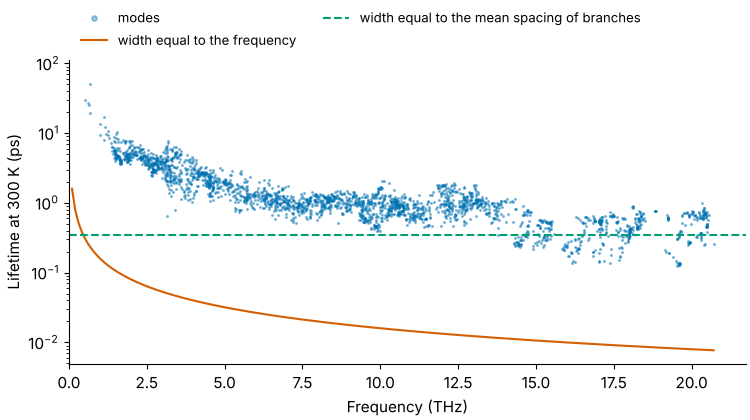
The lifetimes at 300 K of 2,500 modes of S1250, picked at random from the mesh's distinct wave vectors. Modes below the dashed line overlap their neighbours, as do some above it where branches crowd. Below the solid line a mode would hardly oscillate, and none of those drawn lies there.

### The conductivity

Conductivities are in W/(m K). x, y and z are the Cartesian axes in which the conventional cell's unit vectors are a = (1.000, 0.000, 0.000), b = (0.000, 1.000, 0.000), c = (−0.020, 0.000, 1.000).

| T (K) | xx | yy | zz | yz | xz | xy | Mean as particles | Mean between branches | Mean in total | Width ÷ frequency, capped at 100%, mean by heat capacity |
| --- | --- | --- | --- | --- | --- | --- | --- | --- | --- | --- |
| 50 | 17.993 | 15.124 | 15.299 | 0.000 | −0.318 | 0.000 | 16.127 | 0.012 | 16.139 | 0.2% |
| 100 | 10.559 | 6.554 | 6.794 | 0.000 | −0.098 | 0.000 | 7.893 | 0.076 | 7.969 | 0.5% |
| 150 | 7.799 | 4.329 | 4.514 | 0.000 | −0.027 | 0.000 | 5.388 | 0.159 | 5.547 | 0.9% |
| 200 | 6.195 | 3.317 | 3.444 | 0.000 | −0.002 | 0.000 | 4.084 | 0.234 | 4.318 | 1.2% |
| 300 | 4.467 | 2.370 | 2.436 | 0.000 | 0.013 | 0.000 | 2.749 | 0.342 | 3.091 | 1.9% |
| 400 | 3.564 | 1.917 | 1.963 | 0.000 | 0.016 | 0.000 | 2.073 | 0.409 | 2.481 | 2.6% |
| 500 | 3.008 | 1.648 | 1.691 | 0.000 | 0.017 | 0.000 | 1.663 | 0.452 | 2.116 | 3.2% |
| 600 | 2.631 | 1.470 | 1.514 | 0.000 | 0.016 | 0.000 | 1.389 | 0.482 | 1.871 | 3.9% |
| 750 | 2.248 | 1.291 | 1.341 | 0.000 | 0.015 | 0.000 | 1.114 | 0.513 | 1.627 | 4.9% |
| 900 | 1.989 | 1.172 | 1.227 | 0.000 | 0.013 | 0.000 | 0.929 | 0.533 | 1.463 | 5.9% |

At 300 K the principal values are 2.37, 2.44 and 4.47, and the terms between branches give 11% of the mean. From 300 to 600 K the mean goes as T to the power −0.72, where particles with a classical heat capacity would give −1. The value at 50 K hangs on few modes, and is the least sure.

With the heat capacity C, the mean conductivity gives the diffusivity κ/C, which sets how fast a change of temperature spreads, and the effusivity √(κC), which sets how much heat a surface takes up.

| T (K) | κ (W/(m K)) | C (MJ/(m³ K)) | Diffusivity (mm²/s) | Effusivity (W √s/(m² K)) |
| --- | --- | --- | --- | --- |
| 100 | 7.97 | 1.17 | 6.81 | 3050 |
| 300 | 3.09 | 2.62 | 1.18 | 2850 |
| 600 | 1.87 | 3.07 | 0.610 | 2400 |

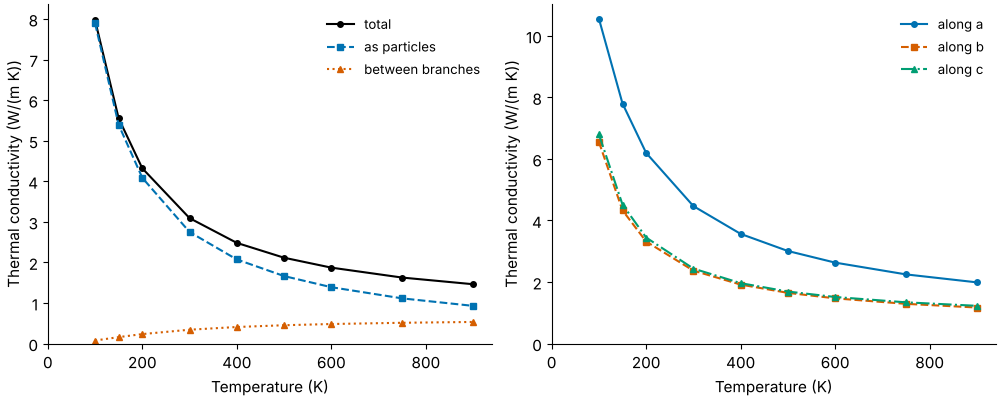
The lattice's thermal conductivity of S1250, from the first run (on a mesh, with Lorentzian lines), as the mean over directions with its two parts (left), and in total along the conventional cell's axes (right).

### Which phonons carry it

| Frequency (THz) | Particle conductivity at 300 K (mW/(m K)) |
| --- | --- |
| 0.00 to 1.04 | 232.3 |
| 1.04 to 2.08 | 713.5 |
| 2.08 to 3.11 | 375.7 |
| 3.11 to 4.15 | 224.0 |
| 4.15 to 5.19 | 380.0 |
| 5.19 to 6.23 | 255.3 |
| 6.23 to 7.26 | 208.3 |
| 7.26 to 8.30 | 95.0 |
| 8.30 to 9.34 | 61.0 |
| 9.34 to 10.38 | 46.5 |
| 10.38 to 11.42 | 41.2 |
| 11.42 to 12.45 | 31.2 |
| 12.45 to 13.49 | 27.3 |
| 13.49 to 14.53 | 17.0 |
| 14.53 to 15.57 | 3.0 |
| 15.57 to 16.60 | 1.8 |
| 16.60 to 17.64 | 7.5 |
| 17.64 to 18.68 | 7.7 |
| 18.68 to 19.72 | 12.4 |
| 19.72 to 20.76 | 8.5 |

| Mean free path up to (nm) | Share of the particle conductivity |
| --- | --- |
| 0.24 | 0.2% |
| 0.48 | 1.1% |
| 0.96 | 5.2% |
| 1.9 | 17.1% |
| 3.9 | 32.2% |
| 7.7 | 52.0% |
| 15 | 71.2% |
| 31 | 79.3% |
| 62 | 87.0% |
| 124 | 98.3% |

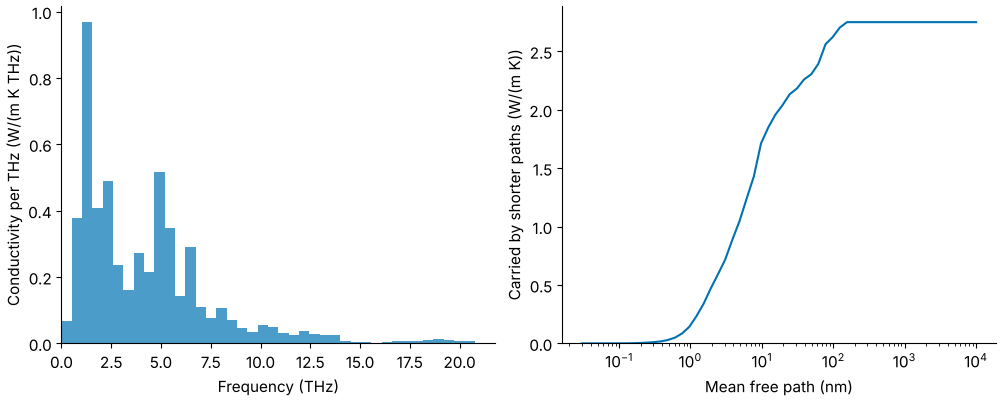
Which phonons of S1250 carry the particle part of the conductivity at 300 K, by frequency (left) and accumulated over mean free path (right). Half of it comes from under 3.4 THz, and half from paths shorter than 7.2 nm.

Walls a distance L apart add a rate of about v/L to each mode. This is the mean conductivity with them, taking the terms between branches as unchanged, beside that of an isotopically pure crystal.

| T (K) | Large crystal | L = 10 nm | L = 30 nm | L = 100 nm | L = 1,000 nm | No isotopes |
| --- | --- | --- | --- | --- | --- | --- |
| 100 | 7.97 | 1.97 | 3.38 | 5.04 | 7.28 | 8.30 |
| 300 | 3.09 | 1.85 | 2.33 | 2.72 | 3.04 | 3.13 |
| 600 | 1.87 | 1.43 | 1.63 | 1.77 | 1.86 | 1.88 |

### Convergence

At 300 K, as means over directions in W/(m K):

| Run | Wave vectors | Range of the constants (Å) | As particles | Between branches | Total |
| --- | --- | --- | --- | --- | --- |
| Main | 480 | 5.17 | 2.749 | 0.342 | 3.091 |
| Coarser mesh | 216 | 5.17 | 2.414 | 0.354 | 2.769 |
| Coarser mesh and shorter range | 216 | 4.24 | 2.595 | 0.351 | 2.947 |

The runs' differences give an error bar on the mean at 300 K. Where the finer mesh gives more, what a mesh misses is taken to go as its spacing.

| Source | Arithmetic | Change (W/(m K)) |
| --- | --- | --- |
| Mesh, carried on to an endless one | (3.091 − 2.769)/(∛(480/216) − 1) | 1.056 |
| Range of the constants | 2.947 − 2.769 | 0.178 |

The root of the sum of their squares is 1.071 W/(m K).

A finite mesh misses the longest sound waves, and relaxation times treat collisions that keep the crystal momentum as if they resisted the flow. Both tend to make the value too low, and leaving out four-phonon scattering and defects makes it too high.

## The polymorph's values

At 300 K the mean is 3.1 ± 1.1 W/(m K). That bar is the mean's alone, and covers the mesh and the range of the third-order constants, but those constants weren't tested against DFT for S1250. It doesn't cover the harmonic supercell's size, four-phonon scattering, the shift of frequencies with temperature or defects, which may matter more.

At 300 K S1250 conducts 4.47, 2.37 and 2.44 W/(m K) along its conventional axes a, b and c. Half of its particle part comes from mean free paths under 7.2 nm, and grains of 30 nm would bring the mean down to 2.33 W/(m K).

In S1250 a coarser mesh changes the value at 300 K by −10%, so it isn't converged to better than that. This is the lattice's part alone. If it is a metal, as in the DFT that relaxed it, the electrons carry heat too and scatter the phonons, and both are left out. The potential has no spins, so magnetic order, its heat capacity and its coupling to the lattice are left out. For Pb in S1250 40% of the rms force isn't harmonic at 300 K, so that element's motion is rough from there. No separate long-range electric term is added to the phonons, so the splitting of longitudinal from transverse optical modes is missing at Γ and rough near it. The values are for a perfect crystal, and assume that the phase survives at each temperature.


